# Inelastic neutron scattering: Na4Tl2Zn12Ag3Hg3Au36, polymorph S1779

The nominal charges in Na4Tl2Zn12Ag3Hg3Au36 are Na +1, Tl +1, Zn +2, Ag +1, Hg +1 and Au -1.

The phonons here are calculated in the learned interatomic potential that was used for the structure search.

A neutron that creates a phonon loses that phonon's energy, so the scattering at each momentum transfer Q maps the spectrum. For one mode of angular frequency ω and eigenvector e, the strength is |Σ b·exp(−Q·U·Q/2)·(Q·e)/√m|²·(n + 1)·ħ/(2ω). Σ runs over the primitive cell's N atoms, b is the natural element's coherent scattering length in pymatgen's table, U the atom's mean square displacement, m its mass and n the mode's occupation. The dynamical matrix is taken at Q with the atoms' positions in its phases, so e already holds the phase factor through which the atoms interfere. S(Q, E) is the sum of the strengths in an energy bin, averaged over the directions of Q, and divided by N and by the bin's width. Modes under 0.1 THz are left out.

## Polymorph S1779

The phonons are the learned potential's, from a supercell of 2580 atoms. In each of 40 shells of Q, 0.25 1/Å thick, 100 vectors were drawn at random. The table gives S(Q, E) in thousandths of fm² per meV and atom, averaged over ranges of Q in 1/Å. Empty rows are skipped. Below the optical modes the scattering comes from few of the vectors, and is the least sure. Warming fills the low modes, but its thermal factor also weakens every one-phonon line, so the warm spectrum can lie under the cold one at high energies.

| Energy (meV) | 20 K, Q 0 to 2 | 20 K, Q 2 to 4 | 20 K, Q 4 to 6 | 20 K, Q 6 to 8 | 20 K, Q 8 to 10 | 300 K, Q 2 to 10 |
| --- | --- | --- | --- | --- | --- | --- |
| 0.0 to 0.8 | 0.1 | 0.8 | 1.2 | 3.0 | 9.1 | 25.5 |
| 0.8 to 1.6 | 0.2 | 27.3 | 20.4 | 181.2 | 88.4 | 540.8 |
| 1.6 to 2.5 | 0.3 | 18.9 | 29.0 | 136.2 | 219.0 | 498.4 |
| 2.5 to 3.3 | 0.4 | 23.9 | 54.4 | 154.9 | 142.8 | 443.0 |
| 3.3 to 4.1 | 0.5 | 25.3 | 71.3 | 197.3 | 238.6 | 526.9 |
| 4.1 to 4.9 | 0.9 | 45.4 | 130.9 | 255.7 | 296.1 | 643.7 |
| 4.9 to 5.7 | 1.5 | 59.6 | 177.4 | 323.6 | 468.6 | 794.4 |
| 5.7 to 6.6 | 1.7 | 62.9 | 187.2 | 324.8 | 531.6 | 758.9 |
| 6.6 to 7.4 | 2.5 | 72.6 | 210.6 | 377.5 | 609.9 | 790.8 |
| 7.4 to 8.2 | 3.9 | 91.2 | 255.2 | 480.0 | 727.9 | 890.1 |
| 8.2 to 9.0 | 4.6 | 75.8 | 196.1 | 371.8 | 560.4 | 641.1 |
| 9.0 to 9.9 | 4.6 | 58.4 | 153.7 | 281.9 | 444.5 | 465.4 |
| 9.9 to 10.7 | 4.6 | 42.1 | 112.4 | 205.0 | 321.8 | 316.5 |
| 10.7 to 11.5 | 3.8 | 28.9 | 68.5 | 129.2 | 196.7 | 185.2 |
| 11.5 to 12.3 | 4.1 | 24.3 | 63.5 | 108.2 | 180.9 | 155.4 |
| 12.3 to 13.1 | 5.7 | 26.8 | 69.9 | 122.9 | 191.3 | 160.4 |
| 13.1 to 14.0 | 5.2 | 22.8 | 59.0 | 105.9 | 167.8 | 132.0 |
| 14.0 to 14.8 | 4.1 | 16.9 | 43.1 | 79.6 | 124.0 | 94.1 |
| 14.8 to 15.6 | 4.0 | 17.2 | 41.7 | 73.7 | 122.7 | 87.5 |
| 15.6 to 16.4 | 2.0 | 11.2 | 31.0 | 58.3 | 92.2 | 63.3 |
| 16.4 to 17.2 | 2.7 | 19.9 | 45.9 | 90.7 | 143.6 | 96.3 |
| 17.2 to 18.1 | 2.3 | 12.8 | 31.6 | 63.1 | 104.9 | 65.9 |
| 18.1 to 18.9 | 1.4 | 6.3 | 15.8 | 37.4 | 66.0 | 36.9 |
| 18.9 to 19.7 | 1.9 | 9.0 | 21.7 | 39.0 | 71.3 | 41.1 |
| 19.7 to 20.5 | 2.3 | 10.9 | 26.9 | 46.2 | 66.3 | 43.6 |
| 20.5 to 21.4 | 3.6 | 13.2 | 38.3 | 70.0 | 113.1 | 64.8 |
| 21.4 to 22.2 | 7.4 | 22.8 | 63.3 | 119.1 | 203.2 | 109.2 |
| 22.2 to 23.0 | 3.5 | 12.1 | 30.5 | 56.4 | 91.1 | 50.5 |
| 23.0 to 23.8 | 1.4 | 4.8 | 11.3 | 20.3 | 36.0 | 18.6 |
| 27.1 to 27.9 | 0.5 | 2.7 | 6.5 | 12.0 | 16.3 | 9.2 |
| 27.9 to 28.7 | 0.6 | 3.1 | 8.0 | 14.5 | 21.4 | 11.5 |
| 28.7 to 29.6 | 1.3 | 7.0 | 17.3 | 30.5 | 43.6 | 24.1 |
| 29.6 to 30.4 | 1.8 | 9.7 | 24.6 | 43.0 | 66.2 | 34.4 |
| 30.4 to 31.2 | 0.9 | 4.7 | 12.1 | 20.5 | 33.0 | 16.5 |
| 31.2 to 32.0 | 0.4 | 2.1 | 5.8 | 10.4 | 14.8 | 7.8 |

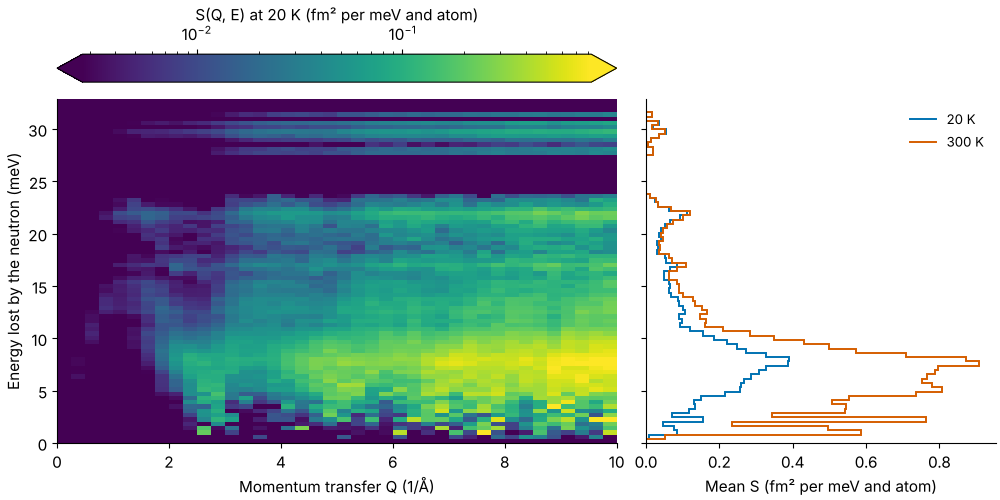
The coherent one-phonon scattering by a powder of S1779 at 20 K (left, on a logarithmic scale), and its mean over Q from 2 to 10 1/Å at two temperatures (right). The speckle comes from sampling 100 vectors in each shell of Q.

These are the peaks of the mean spectrum at 20 K. A peak is a bin, 0.41 meV wide, that stands over three combined standard errors above the dip between it and any higher one. The search starts after the first bin that lies wholly above 0.1 THz, and at most the ten highest are listed.

| Energy (meV) | THz | S (fm² per meV and atom) | Standard error of S over ten batches of directions |
| --- | --- | --- | --- |
| 8.0 | 1.94 | 0.3889 | ±0.0120 |
| 12.5 | 3.03 | 0.1057 | ±0.0021 |
| 17.0 | 4.12 | 0.0854 | ±0.0041 |
| 22.0 | 5.31 | 0.1111 | ±0.0017 |
| 27.7 | 6.70 | 0.0188 | ±0.0003 |
| 29.8 | 7.20 | 0.0537 | ±0.0008 |
| 30.6 | 7.40 | 0.0351 | ±0.0005 |
| 31.4 | 7.59 | 0.0165 | ±0.0004 |

## Limits

As a test, six supercells were drawn from the harmonic phonons' own distribution of displacements, with zero-point motion. This is the rms force that the harmonic constants miss in them, as a share of the whole, at the first of 100, 300 and 600 K where it passes 40%. The test's supercell is smaller than the phonons', and has harmonic constants of its own. A large share need not shift an element's mean frequency much.

| T (K) | All atoms of S1779 | Na | Zn | Ag | Au | Hg | Tl |
| --- | --- | --- | --- | --- | --- | --- | --- |
| 600 | 44% | 30% | 41% | 40% | 46% | 40% | 36% |

The bars cover the sampling alone. Incoherent scattering, absorption, scattering by several phonons and the modes' widths are left out, as is which Q and E an instrument can reach. In S1779 44% of the rms force at 600 K isn't harmonic, so its values at that temperature and above are rough. No separate long-range electric term is added to the phonons, so the splitting of longitudinal from transverse optical modes is missing at Γ and rough near it. Neutrons are strongly absorbed by natural Hg, and that absorption is left out.
